# Isotope shifts of the vibrations: YbUCr2Se6, polymorph F2

The nominal charges in YbUCr2Se6 are Yb +3, U +3, Cr +3 and Se -2.

## Ordering F2-1 (P2_1/m)

It stands for 86% of the polymorph at 300 K. Its modes are its own, so what follows isn't averaged with other orderings.

The modes are from r²SCAN+rVV10 with a Hubbard U of 4.14 eV on Cr, 4.15 eV on U and 5.5 eV on Yb, in our DFT code. The log of the vibrations tells of the spins and the U. In 1 of the 34 displaced cells the energy misses what the forces imply, by 5.7 meV, so the electrons probably settled in another state there. The force constants include those forces, so the modes and all that rests on them are unreliable, and a soft or imaginary one here doesn't show that the structure is unstable. The modes at 41 cm⁻¹ (Bu) and 46 cm⁻¹ (Bu) can't be told from zero, as the noise in the force constants is worth up to 89 cm⁻¹ there. Such modes are left out below.

Changing an isotope changes the masses and leaves the force constants alone, so the shifts show which atoms each line belongs to. The dynamical matrix was built again from the force constants that were calculated for the vibrations at Γ, with each of the elements below in turn given another mass, and modes were paired by the overlap of their eigenvectors. A star marks a pair whose squared overlap is under 0.7, where the new mass mixes neighbouring modes and the shift means little. The masses are physical constants.

| Element | Usual mass (amu) | Substituted mass (amu) |
| --- | --- | --- |
| Cr | 51.996 | 53.939 |
| Se | 78.971 | 81.917 |

| cm⁻¹ | Symmetry | Cr's share (%), and shift with ⁵⁴Cr (cm⁻¹) | Se's share (%), and shift with ⁸²Se (cm⁻¹) |
| --- | --- | --- | --- |
| 50.0 | Bg | 0, 0.00 | 25, -0.23 |
| 50.4 | Ag | 0, 0.00 | 30, -0.29 |
| 50.6 | Au | 12, -0.12 | 28, -0.26 |
| 57.7 | Ag | 0, 0.00 | 27, -0.29 |
| 59.9 | Bu | 1, -0.02 | 23, -0.26 |
| 65.6 | Ag | 0, 0.00 | 27, -0.33 |
| 67.4 | Au | 20, -0.25 | 65, -0.80 |
| 68.0 | Ag | 0, 0.00 | 16, -0.20 |
| 74.6 | Au | 24, -0.33 | 72, -0.99 |
| 77.4 | Au | 19, -0.27 | 68, -0.97 |
| 83.4 | Bu | 28, -0.44 | 59, -0.91 |
| 86.0 | Bg | 0, 0.00 | 12, -0.20 |
| 94.7 | Au | 19, -0.34 | 52, -0.89 |
| 97.6 | Bu | 25, -0.46 | 54, -0.97 |
| 102.3 | Au | 37, -0.70 | 63, -1.19 |
| 112.1 | Bu | 6, -0.13 | 53, -1.09 |
| 113.3 | Ag | 0, 0.00 | 98, -2.01 |
| 114.5 | Bg | 0, 0.00 | 90, -1.87 |
| 118.4 | Bg | 0, 0.00 | 89, -1.89 |
| 124.9 | Ag | 0, 0.00 | 87, -2.02 |
| 125.2 | Ag | 0, 0.00 | 88, -1.96 |
| 126.7 | Au | 15, -0.36 | 60, -1.38 |
| 127.0 | Ag | 0, 0.00 | 88, -2.03 |
| 129.9 | Bg | 0, 0.00 | 100, -2.35 |
| 130.1 | Bu | 1, -0.02 | 74, -1.73 |
| 133.8 | Bu | 6, -0.16 | 88, -2.15 |
| 134.5 | Bu | 6, -0.15 | 71, -1.72 |
| 136.7 | Ag | 0, 0.00 | 84, -2.07 |
| 141.0 | Bu | 9, -0.23 | 87, -2.23 |
| 141.1 | Au | 12, -0.31 | 87, -2.23 |
| 144.8 | Ag | 0, 0.00 | 90, -2.36 |
| 147.1 | Bg | 0, 0.00 | 98, -2.61 |
| 150.7 | Ag | 0, 0.00 | 88, -2.41 |
| 151.6 | Bg | 0, 0.00 | 94, -2.58 |
| 157.0 | Bu | 9, -0.26 | 74, -2.10 |
| 159.0 | Au | 10, -0.31 | 79, -2.29 |
| 165.0 | Bg | 0, 0.00 | 94, -2.80 |
| 168.3 | Ag | 0, 0.00 | 95, -2.90 |
| 174.2 | Bu | 6, -0.21 | 77, -2.44 |
| 179.7 | Ag | 0, 0.00 | 93, -3.01 |
| 182.4 | Ag | 0, 0.00 | 88, -2.91 |
| 193.1 | Bg | 0, 0.00 | 100, -3.49 |
| 195.6 | Bg | 0, 0.00 | 99, -3.52 |
| 201.7 | Bu | 67, -2.46 | 32, -1.18 |
| 206.7 | Au | 74, -2.78 | 26, -0.95 |
| 219.1 | Bu | 68, -2.26* | 31, -1.44 |
| 219.5 | Bu | 81, -3.67* | 19, -0.52 |
| 221.4 | Au | 64, -2.55 | 36, -1.44 |
| 230.1 | Au | 80, -3.34 | 20, -0.82 |
| 235.6 | Bu | 81, -3.44 | 19, -0.79 |
| 241.0 | Au | 78, -3.40 | 22, -0.94 |
| 259.2 | Bu | 86, -4.05 | 14, -0.64 |
| 260.0 | Bu | 85, -3.98 | 15, -0.71 |
| 270.5 | Au | 62, -3.04 | 38, -1.83 |
| 273.4 | Au | 63, -3.11 | 37, -1.82 |

For a small change of mass, or a mode that the element dominates, and unless the mode mixes with a near one of its own symmetry, a shift is close to ω[√(1 − s(1 − m/m′)) − 1], where m and m′ are the two masses and s is the element's share of the kinetic energy. That is exact for a diatomic molecule, and for any mode to first order in the change of mass. For the mode at 259 cm⁻¹ (Bu) with ⁵⁴Cr that is 259.2 × [√(1 − 0.862 × 0.0360) − 1] = -4.05 cm⁻¹, against -4.05 from the whole matrix. The shifts are harmonic, and leave out the change of volume and the disorder of a mixture of isotopes.

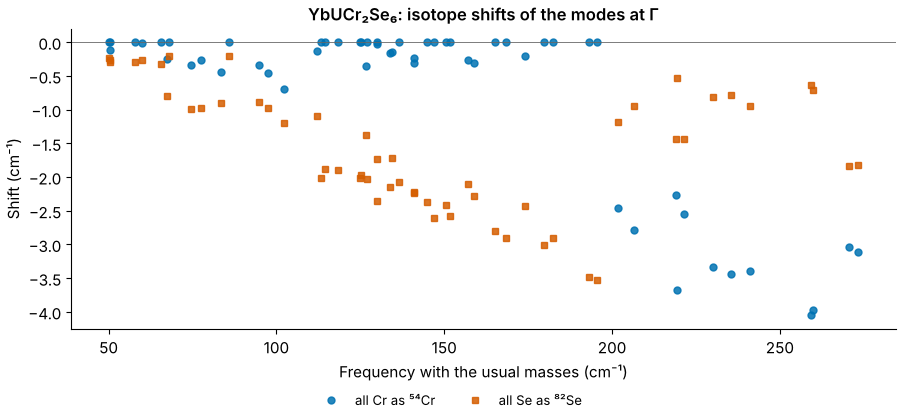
How far each real mode at Γ of ordering F2-1 (P2_1/m) moves when all atoms of one element are given another isotope's mass.

## Warnings and later runs

These are from the report's output for this calculation, and apply here too.

warning: in 1 of 34 displaced cells the energy misses what the forces imply, by 5.7 meV, probably in another electronic state; so these modes are unreliable, and a soft or imaginary one isn't proof of an instability

Further known sources of error: the electrons' incomplete convergence.
